# Work function: Os5Pd3, polymorph S1

The slabs' levels are VASP's, in r²SCAN+rVV10.

Os5Pd3 is treated as an alloy, with no charges.

## Set-up

The slabs are cut from polymorph S1, as DFT relaxed it. The slabs are those of the surface energies, with the same indices.

As it is calculated here, without spin or U, the crystal is a metal, so it has a work function and no band edges. That is the energy from the Fermi level to the vacuum just outside a face.

## The (012) face

The slab has 80 atoms in 5 repeats of the crystal, and as cut is 12.2 Å thick. No thicker one was run in DFT.

This is VASP's electrostatic energy of an electron, averaged over planes, on the slab's own zero. Each pair is a height above the slab's middle in Å and the energy in eV.

```
−12.80 7.509; −12.30 7.509; −11.80 7.509; −11.30 7.509; −10.80 7.509; −10.30 7.509; −9.80 7.509; −9.30 7.509; −8.80 7.507; −8.30 7.500; −7.80 7.469; −7.30 7.349; −6.80 6.849; −6.30 5.206; −5.80 2.236; −5.30 −2.157; −4.80 −7.807; −4.30 −12.404; −3.80 −11.646; −3.30 −7.373; −2.80 −7.020; −2.30 −10.579; −1.80 −12.268; −1.30 −9.533; −0.80 −6.571; −0.30 −7.922; 0.20 −11.322; 0.70 −11.801; 1.20 −8.406; 1.70 −6.400; 2.20 −8.752; 2.70 −11.881; 3.20 −11.220; 3.70 −7.512; 4.20 −7.077; 4.70 −10.718; 5.20 −11.527; 5.70 −6.427; 6.20 0.608; 6.70 5.251; 7.20 6.930; 7.70 7.358; 8.20 7.470; 8.70 7.499; 9.20 7.506; 9.70 7.508; 10.20 7.508; 10.70 7.508; 11.20 7.508; 11.70 7.508; 12.20 7.508; 12.70 7.508
```

The vacuum level, read 1.5 Å from the cell's edge, is 7.509 eV below the slab and 7.508 above it. It changes by 0.000 eV over the next 0.7 Å inward.

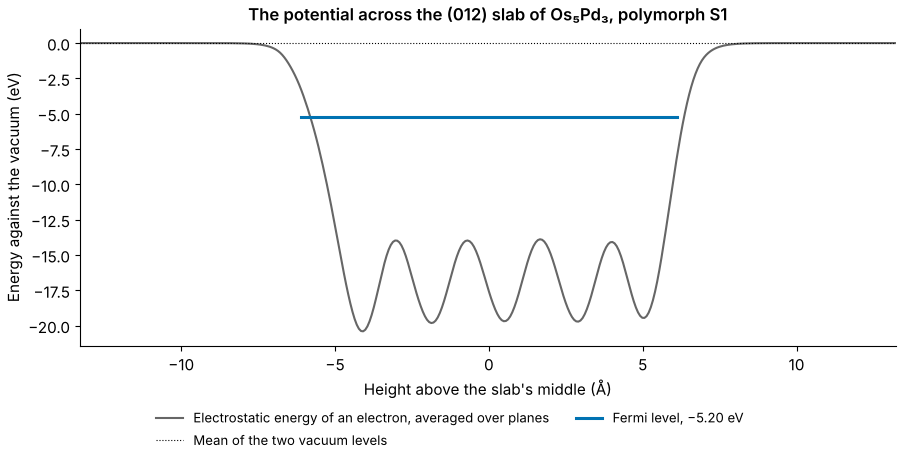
The potential across the (012) slab in r²SCAN+rVV10, with its Fermi level.

At each point of the relaxation the driver returned the mean vacuum level and the Fermi level, in eV.

| Point | Vacuum | Fermi level | Difference |
| --- | --- | --- | --- |
| 1 | 7.504 | 2.315 | 5.189 |
| 2 | 7.509 | 2.307 | 5.202 |

```
 E-fermi :   2.3072     XC(G=0):  -7.5605     alpha+bet : -7.2672
```

The slab's Fermi level is 2.307 eV, so its work function is 5.20 and 5.20 eV below and above.

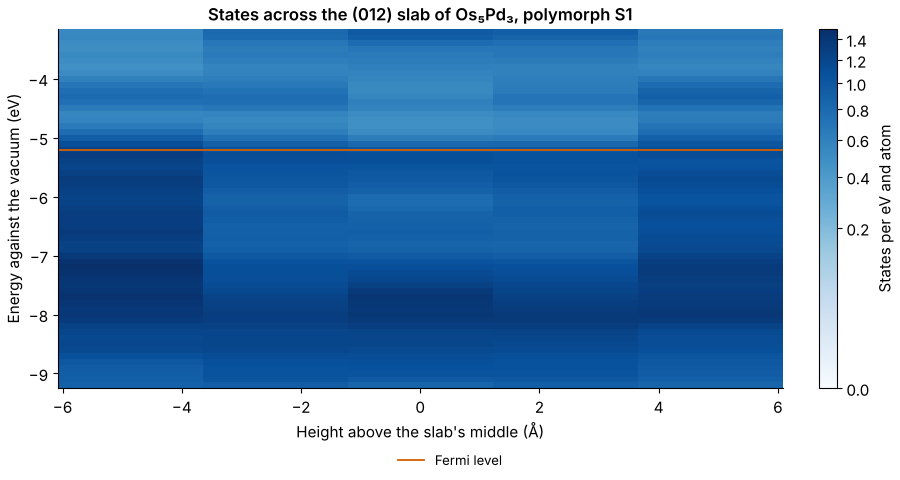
The density of states in slices across the (012) slab in r²SCAN+rVV10, counting only what lies within the atoms' spheres, with each atom shared between its two nearest slices. It comes from a 12×1×1 mesh with each level broadened by a Gaussian of 0.1 eV, so edges are blurred and a wide band can show false dips. The colour scale is stretched at its low end, so that faint states show.

## The (0 1 23) face

The slab has 80 atoms in 5 repeats of the crystal, and as cut is 9.8 Å thick. No thicker one was run in DFT.

This is VASP's electrostatic energy of an electron, averaged over planes, on the slab's own zero. Each pair is a height above the slab's middle in Å and the energy in eV.

```
−11.59 7.375; −11.09 7.375; −10.59 7.375; −10.09 7.375; −9.59 7.375; −9.09 7.375; −8.59 7.374; −8.09 7.372; −7.59 7.361; −7.09 7.321; −6.59 7.167; −6.09 6.581; −5.59 4.349; −5.09 −2.323; −4.59 −12.132; −4.09 −14.297; −3.59 −7.002; −3.09 −5.239; −2.59 −12.603; −2.09 −14.533; −1.59 −7.423; −1.09 −4.015; −0.59 −10.568; −0.09 −15.060; 0.41 −9.478; 0.91 −3.965; 1.41 −8.799; 1.91 −15.006; 2.41 −11.323; 2.91 −4.753; 3.41 −8.344; 3.91 −14.463; 4.41 −10.799; 4.91 −1.698; 5.41 4.406; 5.91 6.626; 6.41 7.185; 6.91 7.331; 7.41 7.369; 7.91 7.379; 8.41 7.382; 8.91 7.382; 9.41 7.382; 9.91 7.382; 10.41 7.383; 10.91 7.383; 11.41 7.383
```

The vacuum level, read 1.5 Å from the cell's edge, is 7.375 eV below the slab and 7.382 above it. It changes by 0.000 eV over the next 0.7 Å inward.

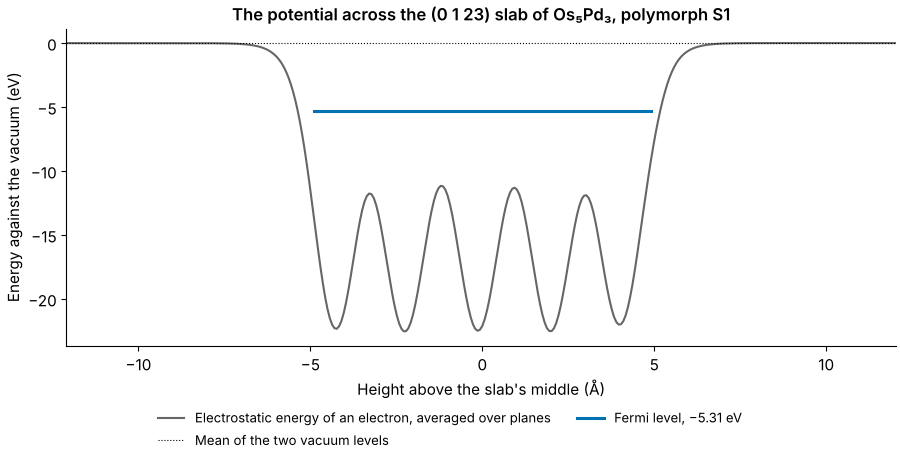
The potential across the (0 1 23) slab in r²SCAN+rVV10, with its Fermi level.

At each point of the relaxation the driver returned the mean vacuum level and the Fermi level, in eV.

| Point | Vacuum | Fermi level | Difference |
| --- | --- | --- | --- |
| 1 | 7.376 | 2.071 | 5.305 |
| 2 | 7.379 | 2.070 | 5.309 |

```
 E-fermi :   2.0696     XC(G=0):  -7.4873     alpha+bet : -7.1065
```

The slab's Fermi level is 2.070 eV, so its work function is 5.30 and 5.31 eV below and above.

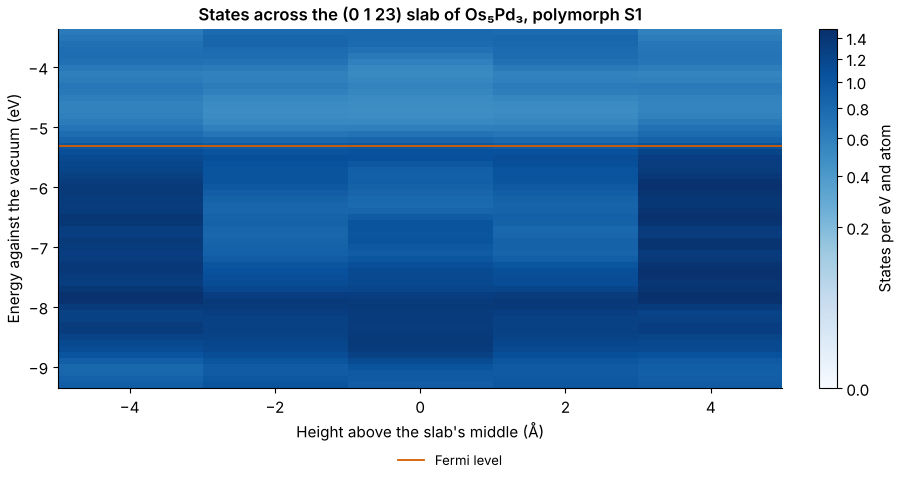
The density of states in slices across the (0 1 23) slab in r²SCAN+rVV10, counting only what lies within the atoms' spheres, with each atom shared between its two nearest slices. It comes from a 12×1×1 mesh with each level broadened by a Gaussian of 0.1 eV, so edges are blurred and a wide band can show false dips. The colour scale is stretched at its low end, so that faint states show.

## Result and limits

In r²SCAN+rVV10 the work function is 5.20 and 5.20 eV on the two sides of (012) and 5.30 and 5.31 eV on the two sides of (0 1 23). The faces are clean and in vacuum. Water, adsorbates or another termination add dipoles, which would move these levels. Spin–orbit coupling is left out.
